# The search for the structures of Ca3Cr2Ga2O3F18

The nominal charges in Ca3Cr2Ga2O3F18 are Ca +2, Cr +6, Ga +3, O -2 and F -1. A search relaxed 30391 starts, in cells of up to 56 atoms, and found 3838 distinct states, numbered from the lowest. These energies come from a learned interatomic potential, not from DFT, and are for static structures at zero pressure. They are in meV per atom above the lowest state. A structure is given by its space group, its conventional cell in Å and degrees, and one atom of each site, with its Wyckoff position and fractional coordinates. Wave vectors and meshes refer to the primitive cell that was calculated, which isn't always the one printed. An atom's neighbours are those within 1.2 times the distance of its nearest, with each distance scaled by the two atoms' covalent radii, and any within the sum of those radii.

## The course of the search

Of the states, 47 lie within 5 meV/atom of the lowest, 66 within 10, 463 within 25, 1914 within 50 and 2706 within 100. After the first search, 3 more lineages each began from starts of their own, and then all were merged. Before the merger the first search ended at +3.8 meV/atom, and the others at +9.2, 0.0 and +3.1. No start reached the lowest state directly: it came from changing or reordering another, so a lower state may well exist. Within 50 meV/atom of it, starts reached 1912 states, 1518 of them only once and 76 twice. By the Chao1 estimate about 14953 more in that range were missed.

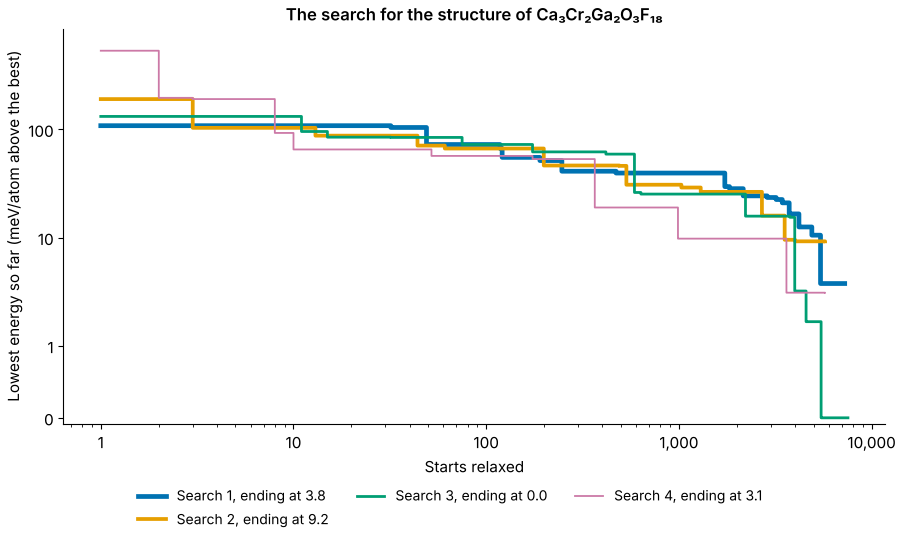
The lowest energy against the number of starts in 4 independent searches, which ended at 3.8, 9.2, 0.0 and 3.1 meV/atom above the lowest state. They were then merged, and 3,960 more starts, not shown, found nothing lower. The energy axis is linear up to 1 meV/atom and logarithmic above.

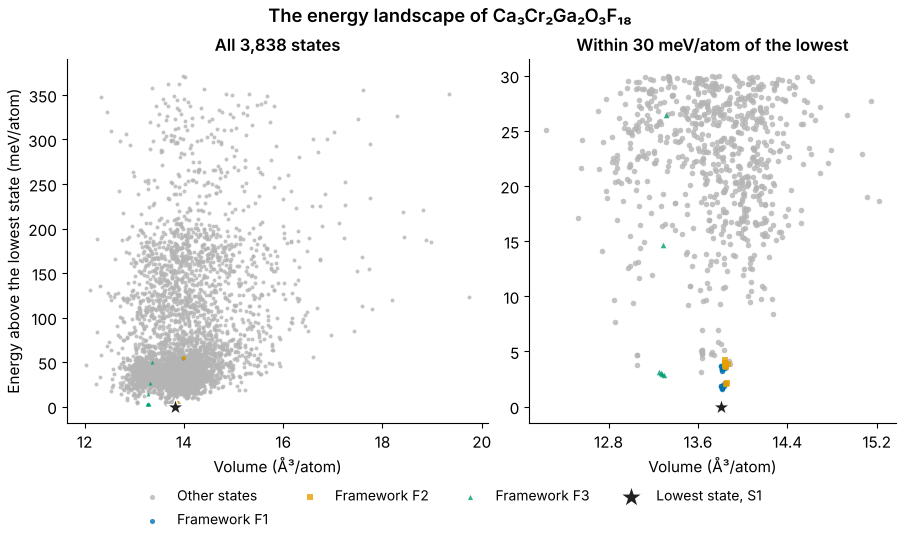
The energy and volume of the 3,838 states that the search relaxed fully, of which 761 lie within 30 meV/atom of the lowest. The lowest, S1, has space group P1 and 13.81 Å³/atom. Only the lower starts were followed to the end, so high states are under-counted. A framework's colour marks any state that loosely matches its geometry, in a cell of any size.

## The low-lying structures

S1, with 56 atoms in the cell that was calculated:
P1; a 7.234, b 9.097, c 12.639, α 70.6, β 80.4, γ 85.2
Ca 0.958 0.761 0.739
Ca 0.284 0.031 0.787
Ca 0.361 0.390 0.517
Ca 0.457 0.762 0.239
Ca 0.784 0.031 0.287
Ca 0.861 0.390 0.016
Cr 0.403 0.744 0.514
Cr 0.967 0.410 0.701
Cr 0.902 0.744 0.014
Cr 0.466 0.410 0.202
Ga 0.663 0.013 0.579
Ga 0.573 0.069 0.994
Ga 0.162 0.014 0.079
Ga 0.073 0.069 0.494
O 0.384 0.595 0.840
O 0.451 0.476 0.825
O 0.822 0.284 0.735
O 0.891 0.596 0.337
O 0.949 0.473 0.325
O 0.322 0.283 0.235
F 0.119 0.089 0.932
F 0.090 0.820 0.879
F 0.191 0.294 0.705
F 0.511 0.840 0.602
F 0.203 0.670 0.634
F 0.035 0.462 0.553
F 0.804 0.654 0.920
F 0.122 0.990 0.650
F 0.826 0.587 0.681
F 0.764 0.935 0.956
F 0.695 0.919 0.728
F 0.473 0.145 0.620
F 0.893 0.897 0.545
F 0.528 0.550 0.563
F 0.500 0.115 0.855
F 0.849 0.164 0.550
F 0.716 0.236 0.959
F 0.011 0.445 0.830
F 0.620 0.088 0.432
F 0.591 0.819 0.379
F 0.691 0.294 0.205
F 0.010 0.841 0.102
F 0.703 0.670 0.134
F 0.535 0.462 0.053
F 0.304 0.654 0.420
F 0.621 0.990 0.149
F 0.325 0.586 0.182
F 0.265 0.935 0.456
F 0.194 0.920 0.228
F 0.973 0.146 0.119
F 0.393 0.897 0.045
F 0.027 0.551 0.063
F 0.001 0.115 0.355
F 0.348 0.164 0.050
F 0.217 0.235 0.459
F 0.512 0.445 0.330
Ca has 6 to 8 F at 2.18–2.74 Å (uncounted ones from 2.75); Cr has 5 or 6 O/F at 1.53–1.96 Å, not counting any longer bonds; Ga has 6 F at 1.80–1.99 Å; O–O contacts of 1.21 Å.
Volume 13.81 Å³/atom. Energy 0.0 meV/atom.
By those neighbours, the Ca polyhedra share corners and edges with one another and form chains; no two Cr share an anion; the Ga polyhedra share edges with one another and form isolated groups. All the bonds between cations and anions together form isolated groups and a three-dimensional network.

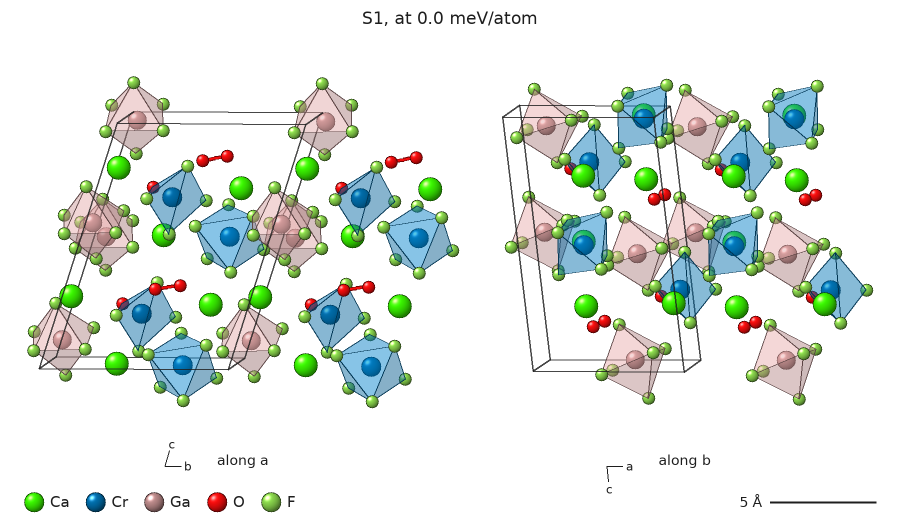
S1, at 0.0 meV/atom, seen along a (left) and along b (right), with its conventional cell outlined. Polyhedra are drawn round Cr and Ga, and the bonds of Ca are left out.

S2, with 56 atoms in the cell that was calculated:
P1; a 6.748, b 7.248, c 17.403, α 79.5, β 87.3, γ 67.6
Ca 0.135 0.078 0.620
Ca 0.399 0.091 0.984
Ca 0.767 0.073 0.806
Ca 0.627 0.584 0.120
Ca 0.904 0.588 0.485
Ca 0.263 0.575 0.305
Cr 0.593 0.290 0.629
Cr 0.967 0.604 0.969
Cr 0.387 0.875 0.795
Cr 0.883 0.376 0.295
Ga 0.825 0.253 0.993
Ga 0.087 0.796 0.129
Ga 0.328 0.750 0.494
Ga 0.469 0.104 0.466
O 0.019 0.523 0.704
O 0.106 0.516 0.764
O 0.383 0.702 0.859
O 0.601 0.017 0.263
O 0.515 0.027 0.203
O 0.880 0.201 0.359
F 0.080 0.105 0.954
F 0.825 0.381 0.591
F 0.112 0.065 0.777
F 0.368 0.534 0.580
F 0.391 0.173 0.666
F 0.435 0.048 0.853
F 0.827 0.052 0.674
F 0.198 0.268 0.505
F 0.659 0.820 0.771
F 0.612 0.190 0.533
F 0.077 0.883 0.541
F 0.677 0.171 0.928
F 0.454 0.889 0.552
F 0.594 0.366 0.725
F 0.226 0.419 0.943
F 0.810 0.487 0.918
F 0.961 0.799 0.885
F 0.341 0.801 0.707
F 0.583 0.600 0.456
F 0.318 0.887 0.091
F 0.935 0.546 0.353
F 0.871 0.037 0.080
F 0.887 0.677 0.163
F 0.153 0.322 0.269
F 0.323 0.557 0.173
F 0.691 0.776 0.006
F 0.832 0.305 0.207
F 0.116 0.697 0.034
F 0.577 0.387 0.041
F 0.180 0.668 0.428
F 0.955 0.388 0.053
F 0.086 0.869 0.225
F 0.725 0.915 0.443
F 0.310 0.983 0.418
F 0.455 0.296 0.382
F 0.609 0.568 0.278
Ca has 6 to 8 F at 2.18–2.71 Å (uncounted ones from 2.73); Cr has 5 or 6 O/F at 1.53–1.96 Å, not counting any longer bonds; Ga has 6 F at 1.80–1.99 Å; O–O contacts of 1.21 Å.
Volume 13.82 Å³/atom. Energy +1.6 meV/atom.
By those neighbours, the Ca polyhedra share corners and edges with one another and form chains; no two Cr share an anion; the Ga polyhedra share corners and edges with one another and form isolated groups. All the bonds between cations and anions together form isolated groups and a three-dimensional network.

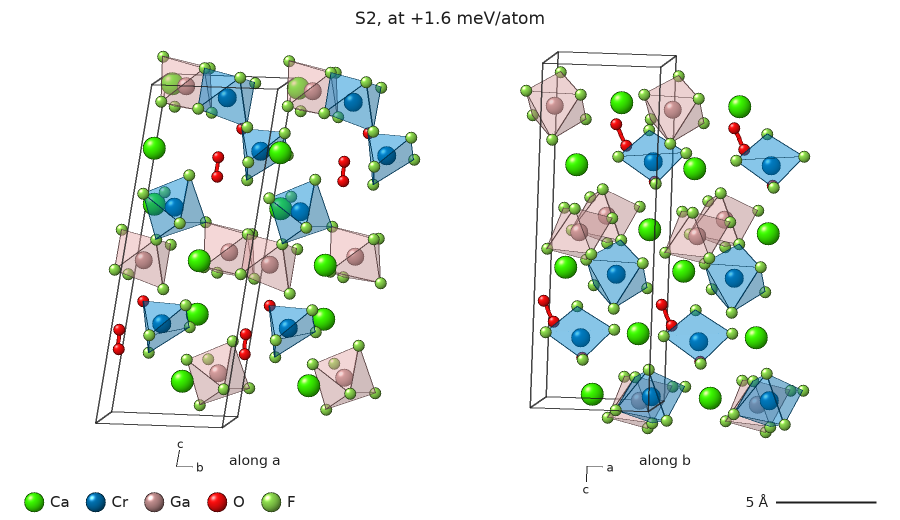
S2, at +1.6 meV/atom, seen along a (left) and along b (right), with its conventional cell outlined. Polyhedra are drawn round Cr and Ga, and the bonds of Ca are left out.

S3, with 56 atoms in the cell that was calculated:
P1; a 7.246, b 9.068, c 12.659, α 70.7, β 80.4, γ 85.2
Ca 0.456 0.760 0.240
Ca 0.282 0.031 0.788
Ca 0.359 0.389 0.515
Ca 0.957 0.758 0.741
Ca 0.782 0.030 0.287
Ca 0.860 0.389 0.017
Cr 0.901 0.743 0.015
Cr 0.965 0.409 0.701
Cr 0.071 0.061 0.496
Cr 0.465 0.410 0.201
Ga 0.162 0.013 0.080
Ga 0.572 0.068 0.994
Ga 0.403 0.742 0.515
Ga 0.661 0.013 0.579
O 0.887 0.591 0.339
O 0.449 0.473 0.825
O 0.821 0.281 0.735
O 0.383 0.593 0.839
O 0.949 0.470 0.326
O 0.320 0.283 0.234
F 0.119 0.089 0.933
F 0.590 0.818 0.380
F 0.190 0.294 0.705
F 0.009 0.840 0.103
F 0.702 0.669 0.135
F 0.033 0.459 0.552
F 0.303 0.654 0.419
F 0.621 0.990 0.150
F 0.324 0.587 0.181
F 0.271 0.932 0.454
F 0.194 0.919 0.228
F 0.472 0.144 0.620
F 0.392 0.896 0.045
F 0.026 0.549 0.063
F 0.500 0.114 0.855
F 0.849 0.164 0.549
F 0.716 0.235 0.959
F 0.010 0.446 0.829
F 0.621 0.090 0.432
F 0.090 0.818 0.880
F 0.689 0.293 0.205
F 0.512 0.839 0.599
F 0.201 0.673 0.632
F 0.534 0.461 0.052
F 0.803 0.653 0.920
F 0.123 0.987 0.653
F 0.824 0.586 0.681
F 0.763 0.934 0.957
F 0.694 0.917 0.727
F 0.972 0.145 0.120
F 0.891 0.894 0.544
F 0.524 0.550 0.563
F 0.002 0.114 0.354
F 0.348 0.164 0.050
F 0.220 0.231 0.458
F 0.510 0.445 0.329
Ca has 6 to 8 F at 2.18–2.73 Å; Cr has 5 or 6 O/F at 1.53–1.96 Å, not counting any longer bonds; Ga has 6 F at 1.80–1.99 Å; O–O contacts of 1.21 Å.
Volume 13.81 Å³/atom. Energy +1.7 meV/atom.
By those neighbours, the Ca polyhedra share edges with one another and form chains; no two Cr share an anion; the Ga polyhedra share corners and edges with one another and form isolated groups. All the bonds between cations and anions together form isolated groups and a three-dimensional network.

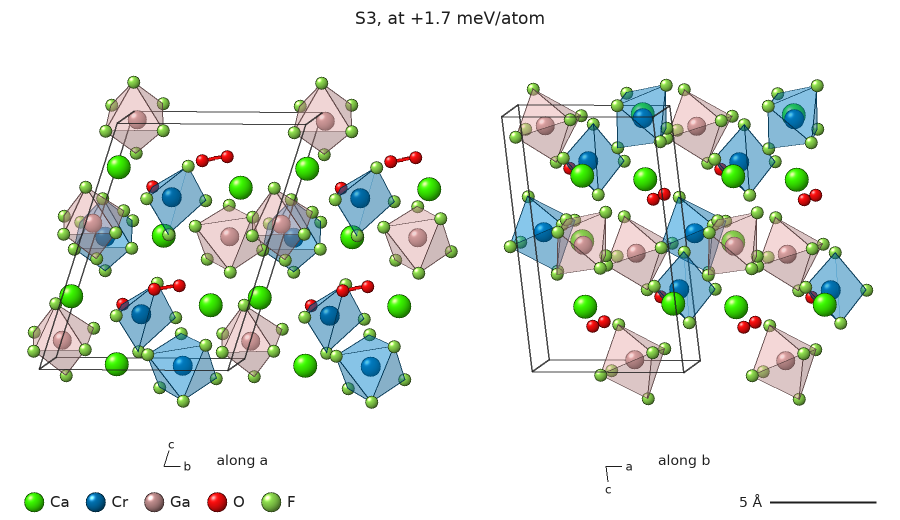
S3, at +1.7 meV/atom, seen along a (left) and along b (right), with its conventional cell outlined. Polyhedra are drawn round Cr and Ga, and the bonds of Ca are left out.

S4, with 56 atoms in the cell that was calculated:
P1; a 7.247, b 9.067, c 12.656, α 70.7, β 80.4, γ 85.2
Ca 0.958 0.759 0.741
Ca 0.282 0.031 0.788
Ca 0.360 0.388 0.515
Ca 0.457 0.760 0.239
Ca 0.784 0.031 0.286
Ca 0.861 0.390 0.016
Cr 0.403 0.743 0.513
Cr 0.966 0.410 0.700
Cr 0.070 0.063 0.496
Cr 0.466 0.409 0.201
Ga 0.661 0.013 0.579
Ga 0.575 0.066 0.994
Ga 0.903 0.742 0.016
Ga 0.164 0.014 0.078
O 0.387 0.596 0.838
O 0.450 0.475 0.825
O 0.822 0.283 0.734
O 0.890 0.592 0.337
O 0.949 0.469 0.326
O 0.323 0.281 0.234
F 0.121 0.092 0.932
F 0.088 0.820 0.881
F 0.191 0.294 0.705
F 0.510 0.839 0.602
F 0.202 0.672 0.632
F 0.035 0.461 0.552
F 0.804 0.654 0.920
F 0.123 0.989 0.652
F 0.826 0.587 0.680
F 0.765 0.930 0.957
F 0.697 0.919 0.727
F 0.472 0.145 0.620
F 0.892 0.895 0.543
F 0.525 0.549 0.563
F 0.503 0.112 0.855
F 0.848 0.165 0.549
F 0.720 0.233 0.959
F 0.011 0.447 0.828
F 0.621 0.088 0.432
F 0.593 0.817 0.379
F 0.691 0.293 0.204
F 0.012 0.841 0.099
F 0.703 0.671 0.134
F 0.535 0.460 0.052
F 0.304 0.653 0.419
F 0.623 0.989 0.149
F 0.325 0.585 0.181
F 0.270 0.937 0.452
F 0.193 0.918 0.227
F 0.975 0.145 0.120
F 0.393 0.896 0.045
F 0.026 0.551 0.063
F 0.002 0.116 0.353
F 0.352 0.163 0.050
F 0.219 0.233 0.457
F 0.511 0.445 0.329
Ca has 6 to 8 F at 2.18–2.72 Å; Cr has 5 or 6 O/F at 1.53–1.96 Å, not counting any longer bonds; Ga has 6 F at 1.80–1.98 Å; O–O contacts of 1.21 Å.
Volume 13.81 Å³/atom. Energy +1.7 meV/atom.
By those neighbours, the Ca polyhedra share edges with one another and form chains; the Cr polyhedra share corners with one another and form isolated groups; the Ga polyhedra share corners and edges with one another and form isolated groups and chains. All the bonds between cations and anions together form isolated groups and a three-dimensional network.

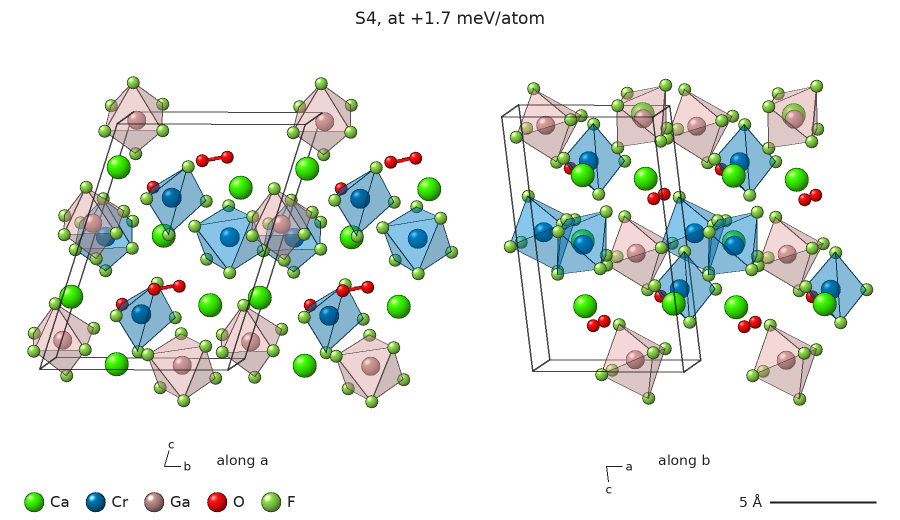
S4, at +1.7 meV/atom, seen along a (left) and along b (right), with its conventional cell outlined. Polyhedra are drawn round Cr and Ga, and the bonds of Ca are left out.

S5, with 56 atoms in the cell that was calculated:
P1; a 7.246, b 9.072, c 12.641, α 70.8, β 80.4, γ 85.3
Ca 0.536 0.760 0.240
Ca 0.362 0.030 0.787
Ca 0.442 0.388 0.515
Ca 0.036 0.757 0.740
Ca 0.860 0.031 0.286
Ca 0.941 0.388 0.016
Cr 0.981 0.742 0.014
Cr 0.744 0.010 0.578
Cr 0.046 0.408 0.700
Cr 0.546 0.410 0.200
Ga 0.652 0.067 0.994
Ga 0.480 0.741 0.516
Ga 0.242 0.012 0.079
Ga 0.154 0.065 0.494
O 0.964 0.596 0.339
O 0.030 0.476 0.325
O 0.903 0.280 0.735
O 0.468 0.594 0.837
O 0.528 0.472 0.826
O 0.402 0.282 0.234
F 0.199 0.088 0.933
F 0.665 0.821 0.381
F 0.272 0.293 0.705
F 0.088 0.840 0.102
F 0.782 0.668 0.134
F 0.114 0.458 0.552
F 0.383 0.652 0.419
F 0.199 0.987 0.649
F 0.405 0.586 0.180
F 0.342 0.928 0.457
F 0.274 0.919 0.228
F 0.550 0.142 0.619
F 0.472 0.895 0.045
F 0.106 0.549 0.063
F 0.579 0.113 0.854
F 0.929 0.162 0.550
F 0.796 0.234 0.959
F 0.091 0.445 0.829
F 0.698 0.095 0.429
F 0.169 0.818 0.879
F 0.771 0.295 0.204
F 0.584 0.840 0.600
F 0.280 0.669 0.633
F 0.614 0.461 0.051
F 0.883 0.652 0.920
F 0.700 0.989 0.149
F 0.904 0.584 0.680
F 0.843 0.933 0.956
F 0.776 0.916 0.730
F 0.053 0.144 0.120
F 0.970 0.894 0.543
F 0.604 0.551 0.563
F 0.080 0.111 0.355
F 0.428 0.163 0.049
F 0.297 0.232 0.459
F 0.591 0.445 0.328
Ca has 6 to 8 F at 2.18–2.72 Å; Cr has 5 or 6 O/F at 1.53–1.96 Å, not counting any longer bonds; Ga has 6 F at 1.80–2.01 Å; O–O contacts of 1.21 Å.
Volume 13.81 Å³/atom. Energy +1.8 meV/atom.
By those neighbours, the Ca polyhedra share edges with one another and form chains; no two Cr share an anion; the Ga polyhedra share corners and edges with one another and form isolated groups. All the bonds between cations and anions together form isolated groups and a three-dimensional network.

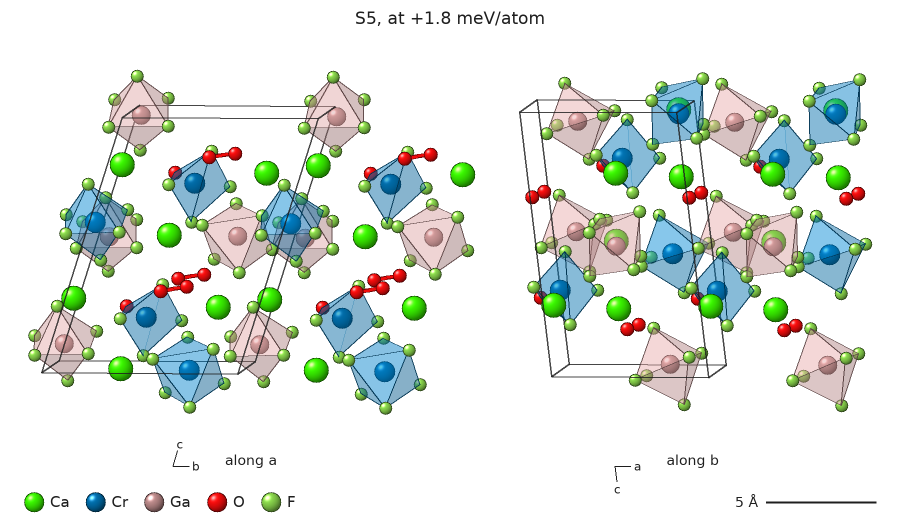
S5, at +1.8 meV/atom, seen along a (left) and along b (right), with its conventional cell outlined. Polyhedra are drawn round Cr and Ga, and the bonds of Ca are left out.

S6, with 56 atoms in the cell that was calculated:
P1; a 7.245, b 9.074, c 12.640, α 70.8, β 80.4, γ 85.2
Ca 0.958 0.759 0.741
Ca 0.282 0.031 0.787
Ca 0.363 0.389 0.516
Ca 0.457 0.761 0.239
Ca 0.783 0.033 0.286
Ca 0.861 0.391 0.015
Cr 0.402 0.743 0.514
Cr 0.665 0.011 0.579
Cr 0.968 0.411 0.700
Cr 0.467 0.410 0.201
Ga 0.575 0.067 0.994
Ga 0.902 0.743 0.016
Ga 0.164 0.015 0.078
Ga 0.074 0.068 0.494
O 0.385 0.595 0.839
O 0.451 0.475 0.826
O 0.823 0.284 0.734
O 0.893 0.596 0.337
O 0.948 0.472 0.326
O 0.323 0.283 0.235
F 0.121 0.092 0.932
F 0.088 0.821 0.881
F 0.192 0.295 0.705
F 0.505 0.841 0.604
F 0.202 0.669 0.634
F 0.036 0.461 0.552
F 0.804 0.654 0.920
F 0.120 0.989 0.649
F 0.826 0.587 0.681
F 0.765 0.931 0.958
F 0.699 0.919 0.730
F 0.471 0.144 0.620
F 0.891 0.896 0.544
F 0.528 0.551 0.563
F 0.502 0.113 0.855
F 0.849 0.165 0.550
F 0.719 0.233 0.959
F 0.012 0.447 0.829
F 0.619 0.094 0.430
F 0.590 0.820 0.380
F 0.692 0.296 0.204
F 0.012 0.842 0.099
F 0.702 0.672 0.134
F 0.534 0.462 0.052
F 0.305 0.653 0.420
F 0.622 0.990 0.150
F 0.325 0.586 0.182
F 0.263 0.934 0.456
F 0.193 0.919 0.227
F 0.974 0.146 0.120
F 0.393 0.897 0.045
F 0.026 0.552 0.063
F 0.000 0.114 0.355
F 0.351 0.164 0.050
F 0.217 0.236 0.459
F 0.512 0.446 0.329
Ca has 6 to 8 F at 2.18–2.73 Å; Cr has 5 or 6 O/F at 1.53–1.96 Å, not counting any longer bonds; Ga has 6 F at 1.80–2.01 Å; O–O contacts of 1.21 Å.
Volume 13.81 Å³/atom. Energy +1.9 meV/atom.
By those neighbours, the Ca polyhedra share edges with one another and form chains; the Cr polyhedra share corners with one another and form isolated groups; the Ga polyhedra share corners and edges with one another and form isolated groups and chains. All the bonds between cations and anions together form isolated groups and a three-dimensional network.

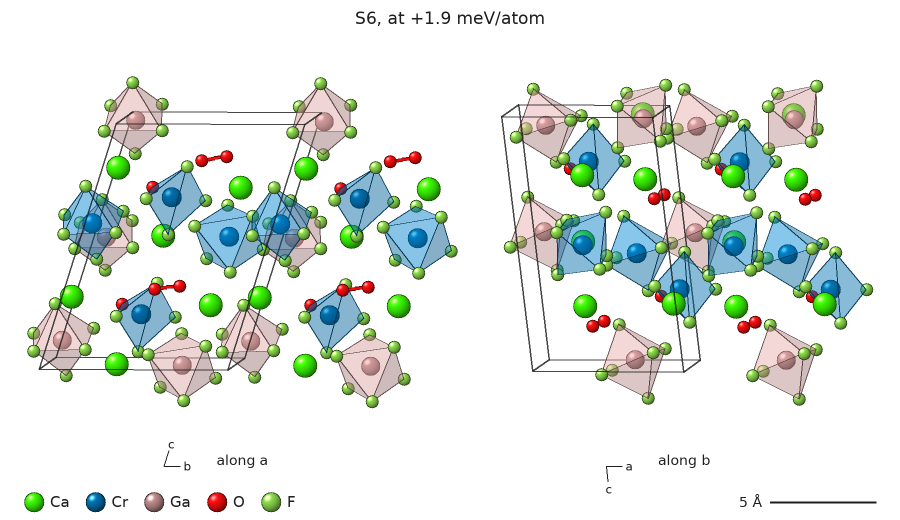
S6, at +1.9 meV/atom, seen along a (left) and along b (right), with its conventional cell outlined. Polyhedra are drawn round Cr and Ga, and the bonds of Ca are left out.

S7, with 56 atoms in the cell that was calculated:
P1; a 6.744, b 7.278, c 17.370, α 79.6, β 87.4, γ 67.5
Ca 0.136 0.082 0.618
Ca 0.404 0.096 0.984
Ca 0.768 0.076 0.804
Ca 0.627 0.586 0.117
Ca 0.905 0.593 0.485
Ca 0.260 0.581 0.303
Cr 0.594 0.294 0.626
Cr 0.969 0.608 0.967
Cr 0.387 0.880 0.794
Cr 0.879 0.382 0.295
Ga 0.829 0.258 0.990
Ga 0.086 0.801 0.127
Ga 0.329 0.754 0.492
Ga 0.469 0.107 0.463
O 0.018 0.526 0.702
O 0.107 0.520 0.762
O 0.384 0.707 0.858
O 0.486 0.124 0.169
O 0.521 0.006 0.230
O 0.880 0.207 0.359
F 0.085 0.110 0.952
F 0.826 0.384 0.589
F 0.113 0.069 0.775
F 0.368 0.538 0.579
F 0.391 0.178 0.663
F 0.437 0.051 0.852
F 0.827 0.055 0.671
F 0.311 0.985 0.416
F 0.659 0.824 0.769
F 0.198 0.271 0.503
F 0.078 0.887 0.539
F 0.681 0.174 0.925
F 0.455 0.893 0.550
F 0.595 0.368 0.723
F 0.229 0.423 0.942
F 0.814 0.490 0.915
F 0.963 0.802 0.882
F 0.340 0.806 0.706
F 0.585 0.603 0.455
F 0.319 0.889 0.089
F 0.933 0.551 0.353
F 0.873 0.043 0.077
F 0.882 0.686 0.159
F 0.147 0.332 0.267
F 0.322 0.563 0.171
F 0.692 0.779 0.003
F 0.825 0.312 0.207
F 0.117 0.701 0.032
F 0.579 0.392 0.037
F 0.182 0.670 0.426
F 0.957 0.393 0.051
F 0.082 0.874 0.223
F 0.611 0.196 0.530
F 0.725 0.919 0.441
F 0.453 0.297 0.379
F 0.606 0.573 0.279
Ca has 6 to 8 F at 2.18–2.72 Å (uncounted ones from 2.79); Cr has 5 or 6 O/F at 1.53–1.96 Å, not counting any longer bonds; Ga has 6 F at 1.80–1.99 Å; O–O contacts of 1.21 Å.
Volume 13.83 Å³/atom. Energy +1.9 meV/atom.
By those neighbours, the Ca polyhedra share corners and edges with one another and form chains; no two Cr share an anion; the Ga polyhedra share corners and edges with one another and form isolated groups. All the bonds between cations and anions together form isolated groups and a three-dimensional network.

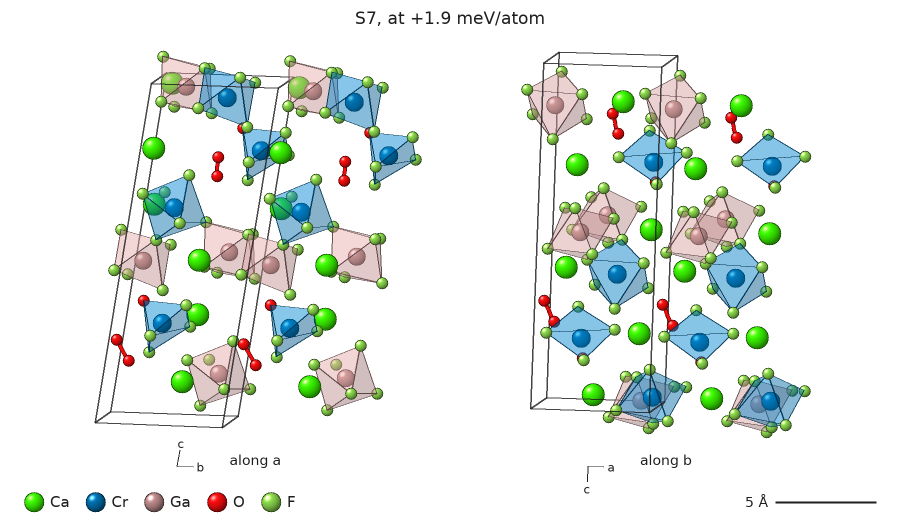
S7, at +1.9 meV/atom, seen along a (left) and along b (right), with its conventional cell outlined. Polyhedra are drawn round Cr and Ga, and the bonds of Ca are left out.

S8, with 56 atoms in the cell that was calculated:
P1; a 7.302, b 9.039, c 12.617, α 70.9, β 80.6, γ 85.4
Ca 0.967 0.761 0.736
Ca 0.295 0.027 0.783
Ca 0.372 0.389 0.512
Ca 0.466 0.760 0.235
Ca 0.797 0.030 0.282
Ca 0.873 0.389 0.012
Cr 0.415 0.746 0.509
Cr 0.980 0.406 0.698
Cr 0.083 0.065 0.490
Cr 0.482 0.407 0.198
Ga 0.675 0.017 0.573
Ga 0.583 0.067 0.990
Ga 0.909 0.743 0.012
Ga 0.174 0.014 0.074
O 0.449 0.699 0.846
O 0.382 0.581 0.847
O 0.839 0.276 0.731
O 0.899 0.593 0.335
O 0.963 0.472 0.322
O 0.342 0.277 0.232
F 0.134 0.091 0.927
F 0.090 0.823 0.876
F 0.204 0.292 0.701
F 0.524 0.843 0.598
F 0.216 0.677 0.630
F 0.049 0.460 0.549
F 0.815 0.653 0.915
F 0.134 0.990 0.647
F 0.838 0.582 0.679
F 0.771 0.930 0.954
F 0.717 0.926 0.720
F 0.486 0.146 0.615
F 0.904 0.897 0.537
F 0.534 0.551 0.561
F 0.512 0.112 0.851
F 0.862 0.169 0.541
F 0.727 0.235 0.954
F 0.026 0.442 0.826
F 0.635 0.090 0.426
F 0.603 0.818 0.375
F 0.707 0.294 0.201
F 0.019 0.842 0.095
F 0.711 0.671 0.130
F 0.549 0.458 0.049
F 0.315 0.654 0.416
F 0.631 0.990 0.145
F 0.338 0.582 0.178
F 0.283 0.939 0.448
F 0.203 0.917 0.223
F 0.985 0.145 0.115
F 0.402 0.896 0.041
F 0.034 0.554 0.059
F 0.015 0.117 0.347
F 0.361 0.164 0.046
F 0.231 0.235 0.452
F 0.525 0.445 0.326
Ca has 6 to 8 F at 2.18–2.73 Å (uncounted ones from 2.76); Cr has 5 or 6 O/F at 1.53–1.96 Å, not counting any longer bonds; Ga has 6 F at 1.80–1.99 Å; O–O contacts of 1.21 Å.
Volume 13.85 Å³/atom. Energy +2.0 meV/atom.
By those neighbours, the Ca polyhedra share corners and edges with one another and form chains; the Cr polyhedra share corners with one another and form isolated groups; the Ga polyhedra share corners and edges with one another and form isolated groups and chains. All the bonds between cations and anions together form isolated groups and a three-dimensional network.

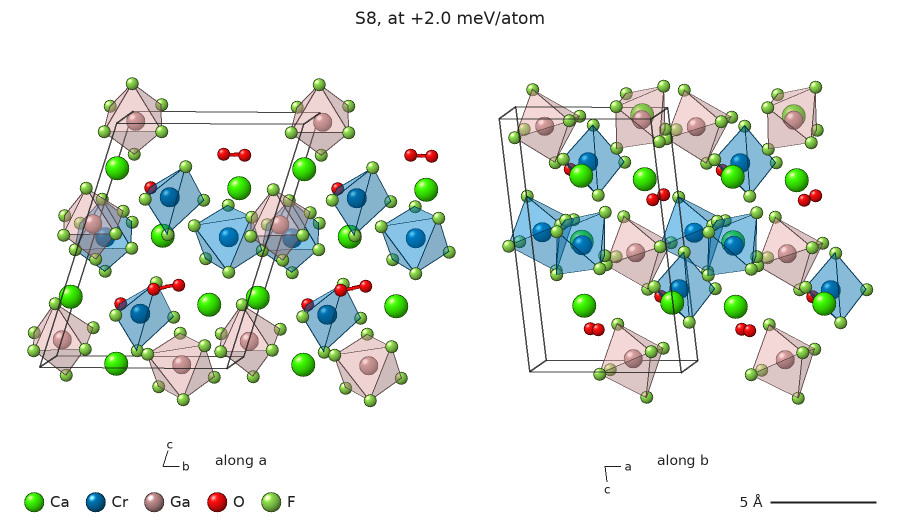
S8, at +2.0 meV/atom, seen along a (left) and along b (right), with its conventional cell outlined. Polyhedra are drawn round Cr and Ga, and the bonds of Ca are left out.

S9, with 56 atoms in the cell that was calculated:
P1; a 7.285, b 9.045, c 12.634, α 70.8, β 80.4, γ 85.2
Ca 0.956 0.757 0.741
Ca 0.286 0.024 0.788
Ca 0.360 0.386 0.517
Ca 0.456 0.758 0.240
Ca 0.788 0.026 0.286
Ca 0.862 0.386 0.017
Cr 0.405 0.742 0.514
Cr 0.967 0.403 0.703
Cr 0.072 0.061 0.496
Cr 0.470 0.404 0.203
Ga 0.664 0.013 0.578
Ga 0.574 0.064 0.995
Ga 0.901 0.739 0.017
Ga 0.165 0.010 0.078
O 0.443 0.673 0.844
O 0.373 0.553 0.851
O 0.824 0.275 0.735
O 0.897 0.590 0.337
O 0.950 0.465 0.327
O 0.329 0.274 0.237
F 0.124 0.087 0.932
F 0.084 0.817 0.881
F 0.191 0.288 0.705
F 0.514 0.839 0.602
F 0.205 0.673 0.634
F 0.036 0.459 0.554
F 0.805 0.650 0.920
F 0.124 0.987 0.652
F 0.826 0.580 0.684
F 0.764 0.928 0.959
F 0.702 0.921 0.725
F 0.475 0.143 0.620
F 0.894 0.893 0.543
F 0.525 0.547 0.565
F 0.502 0.108 0.856
F 0.850 0.164 0.547
F 0.716 0.232 0.959
F 0.012 0.438 0.831
F 0.624 0.086 0.431
F 0.594 0.814 0.379
F 0.695 0.290 0.206
F 0.011 0.838 0.099
F 0.702 0.669 0.135
F 0.537 0.456 0.054
F 0.305 0.651 0.421
F 0.621 0.987 0.150
F 0.327 0.579 0.184
F 0.273 0.935 0.452
F 0.192 0.915 0.228
F 0.975 0.142 0.119
F 0.393 0.892 0.046
F 0.025 0.549 0.064
F 0.004 0.113 0.353
F 0.350 0.161 0.050
F 0.220 0.232 0.458
F 0.514 0.441 0.331
Ca has 6 or 7 F at 2.18–2.50 Å; Cr has 5 or 6 O/F at 1.53–1.96 Å, not counting any longer bonds; Ga has 6 F at 1.80–1.99 Å; O–O contacts of 1.21 Å.
Volume 13.84 Å³/atom. Energy +2.0 meV/atom.
By those neighbours, the Ca polyhedra share corners and edges with one another and form chains; the Cr polyhedra share corners with one another and form isolated groups; the Ga polyhedra share corners and edges with one another and form isolated groups and chains. All the bonds between cations and anions together form isolated groups and a three-dimensional network.

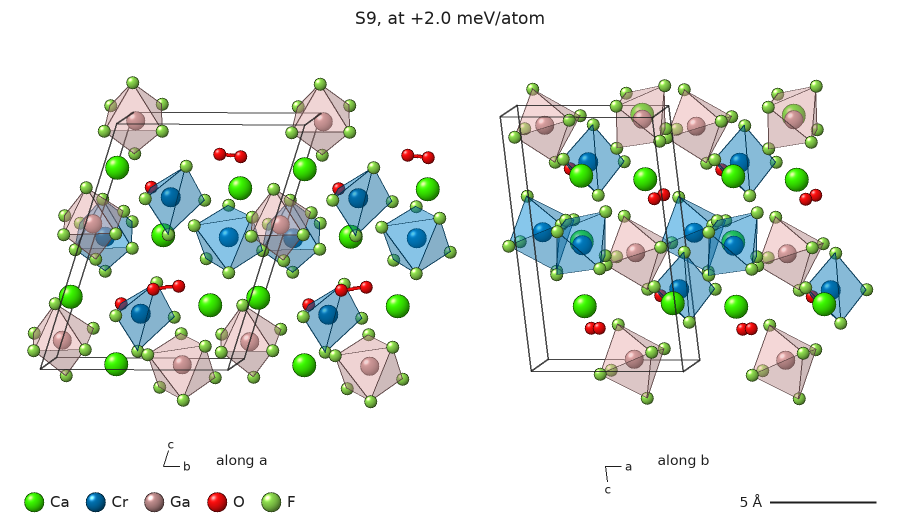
S9, at +2.0 meV/atom, seen along a (left) and along b (right), with its conventional cell outlined. Polyhedra are drawn round Cr and Ga, and the bonds of Ca are left out.

S10, with 56 atoms in the cell that was calculated:
P1; a 7.283, b 9.048, c 12.641, α 70.8, β 80.4, γ 85.2
Ca 0.450 0.761 0.241
Ca 0.282 0.029 0.789
Ca 0.356 0.388 0.517
Ca 0.954 0.758 0.743
Ca 0.783 0.025 0.288
Ca 0.856 0.389 0.019
Cr 0.899 0.744 0.017
Cr 0.462 0.405 0.204
Cr 0.067 0.061 0.498
Cr 0.966 0.407 0.705
Ga 0.658 0.011 0.580
Ga 0.570 0.069 0.995
Ga 0.398 0.741 0.516
Ga 0.161 0.016 0.080
O 0.940 0.664 0.342
O 0.872 0.543 0.352
O 0.825 0.277 0.739
O 0.383 0.597 0.841
O 0.447 0.476 0.827
O 0.319 0.277 0.236
F 0.118 0.090 0.933
F 0.583 0.818 0.381
F 0.191 0.293 0.708
F 0.007 0.843 0.103
F 0.700 0.673 0.138
F 0.532 0.462 0.056
F 0.301 0.652 0.421
F 0.118 0.988 0.655
F 0.321 0.582 0.186
F 0.762 0.936 0.957
F 0.691 0.916 0.728
F 0.469 0.142 0.621
F 0.389 0.897 0.045
F 0.021 0.550 0.067
F 0.499 0.114 0.856
F 0.844 0.163 0.551
F 0.713 0.236 0.960
F 0.508 0.438 0.332
F 0.621 0.087 0.433
F 0.087 0.818 0.882
F 0.686 0.289 0.207
F 0.508 0.838 0.600
F 0.198 0.674 0.634
F 0.033 0.458 0.556
F 0.800 0.653 0.923
F 0.617 0.990 0.150
F 0.823 0.582 0.685
F 0.267 0.932 0.456
F 0.193 0.923 0.228
F 0.971 0.146 0.121
F 0.889 0.892 0.546
F 0.520 0.550 0.565
F 0.998 0.112 0.356
F 0.347 0.166 0.049
F 0.213 0.233 0.459
F 0.009 0.445 0.832
Ca has 6 to 8 F at 2.18–2.71 Å (uncounted ones from 2.79); Cr has 5 or 6 O/F at 1.53–1.96 Å, not counting any longer bonds; Ga has 6 F at 1.80–1.99 Å; O–O contacts of 1.21 Å.
Volume 13.84 Å³/atom. Energy +2.1 meV/atom.
By those neighbours, the Ca polyhedra share corners and edges with one another and form chains; no two Cr share an anion; the Ga polyhedra share corners and edges with one another and form isolated groups. All the bonds between cations and anions together form isolated groups and a three-dimensional network.

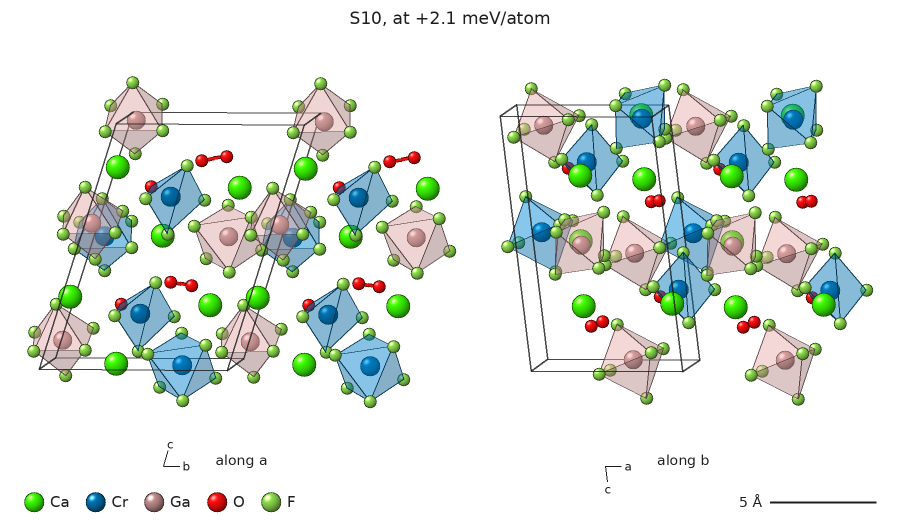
S10, at +2.1 meV/atom, seen along a (left) and along b (right), with its conventional cell outlined. Polyhedra are drawn round Cr and Ga, and the bonds of Ca are left out.

S11, with 56 atoms in the cell that was calculated:
P1; a 7.303, b 9.039, c 12.620, α 70.8, β 80.5, γ 85.5
Ca 0.449 0.757 0.234
Ca 0.280 0.025 0.782
Ca 0.355 0.383 0.510
Ca 0.951 0.754 0.736
Ca 0.780 0.021 0.281
Ca 0.856 0.385 0.013
Cr 0.897 0.740 0.011
Cr 0.464 0.399 0.198
Cr 0.064 0.057 0.491
Cr 0.966 0.402 0.698
Ga 0.656 0.008 0.573
Ga 0.569 0.064 0.988
Ga 0.394 0.738 0.510
Ga 0.161 0.012 0.073
O 0.935 0.685 0.344
O 0.866 0.567 0.347
O 0.826 0.271 0.733
O 0.377 0.591 0.836
O 0.448 0.473 0.820
O 0.322 0.270 0.230
F 0.118 0.086 0.926
F 0.577 0.816 0.374
F 0.191 0.290 0.701
F 0.007 0.839 0.098
F 0.700 0.669 0.131
F 0.532 0.456 0.049
F 0.299 0.647 0.414
F 0.116 0.984 0.648
F 0.322 0.575 0.180
F 0.760 0.931 0.951
F 0.690 0.912 0.721
F 0.468 0.138 0.614
F 0.388 0.893 0.038
F 0.019 0.547 0.061
F 0.498 0.109 0.848
F 0.843 0.159 0.544
F 0.713 0.232 0.953
F 0.509 0.434 0.326
F 0.619 0.083 0.426
F 0.084 0.814 0.876
F 0.687 0.285 0.200
F 0.504 0.835 0.594
F 0.194 0.669 0.627
F 0.032 0.452 0.549
F 0.799 0.648 0.917
F 0.616 0.986 0.143
F 0.823 0.576 0.677
F 0.262 0.927 0.450
F 0.197 0.921 0.221
F 0.971 0.142 0.114
F 0.886 0.888 0.539
F 0.516 0.547 0.558
F 0.996 0.109 0.349
F 0.348 0.163 0.042
F 0.212 0.228 0.452
F 0.009 0.441 0.826
Ca has 6 to 8 F at 2.18–2.70 Å (uncounted ones from 2.79); Cr has 5 or 6 O/F at 1.53–1.96 Å, not counting any longer bonds; Ga has 6 F at 1.80–1.99 Å; O–O contacts of 1.21 Å.
Volume 13.86 Å³/atom. Energy +2.1 meV/atom.
By those neighbours, the Ca polyhedra share corners and edges with one another and form chains; no two Cr share an anion; the Ga polyhedra share corners and edges with one another and form isolated groups. All the bonds between cations and anions together form isolated groups and a three-dimensional network.

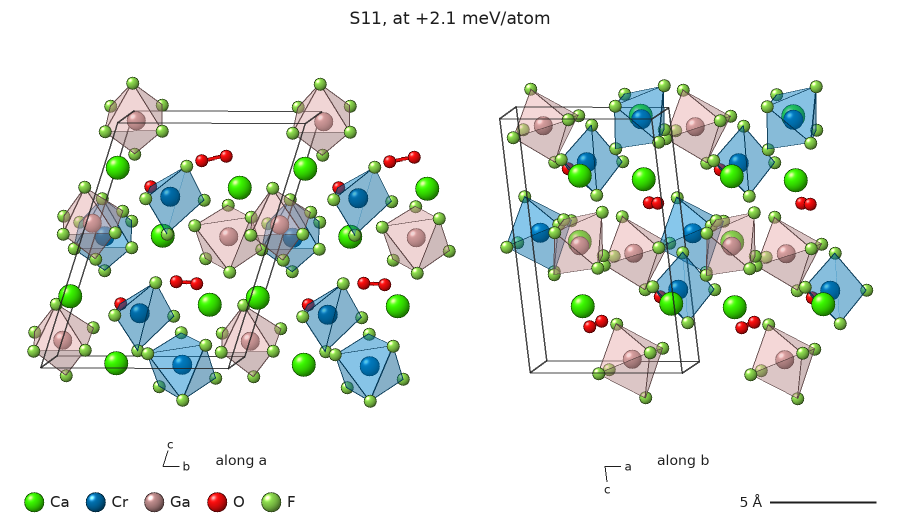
S11, at +2.1 meV/atom, seen along a (left) and along b (right), with its conventional cell outlined. Polyhedra are drawn round Cr and Ga, and the bonds of Ca are left out.

S12, with 28 atoms in the cell that was calculated:
P1; a 6.867, b 7.286, c 9.085, α 69.2, β 69.1, γ 64.6
Ca 0.567 0.015 0.415
Ca 0.217 0.118 0.121
Ca 0.659 0.696 0.899
Cr 0.792 0.091 0.933
Cr 0.228 0.595 0.796
Ga 0.598 0.533 0.306
Ga 0.952 0.058 0.525
O 0.000 0.586 0.444
O 0.032 0.603 0.301
O 0.430 0.442 0.704
F 0.537 0.062 0.907
F 0.816 0.455 0.136
F 0.438 0.364 0.380
F 0.210 0.117 0.388
F 0.930 0.800 0.919
F 0.719 0.947 0.627
F 0.237 0.446 0.001
F 0.365 0.762 0.799
F 0.041 0.073 0.984
F 0.431 0.746 0.161
F 0.557 0.716 0.412
F 0.776 0.334 0.453
F 0.633 0.044 0.153
F 0.938 0.011 0.338
F 0.149 0.793 0.604
F 0.665 0.378 0.914
F 0.019 0.501 0.802
F 0.933 0.142 0.702
Ca has 6 or 8 F at 2.19–2.52 Å; Cr has 5 or 6 O/F at 1.54–1.95 Å, not counting any longer bonds; Ga has 5 or 6 F at 1.79–1.91 Å; O–O contacts of 1.21 Å.
Volume 13.30 Å³/atom. Energy +2.9 meV/atom.
By those neighbours, the Ca polyhedra share corners and edges with one another and form sheets; no two Cr share an anion; the Ga polyhedra share corners with one another and form isolated groups. All the bonds between cations and anions together form isolated groups and a three-dimensional network.

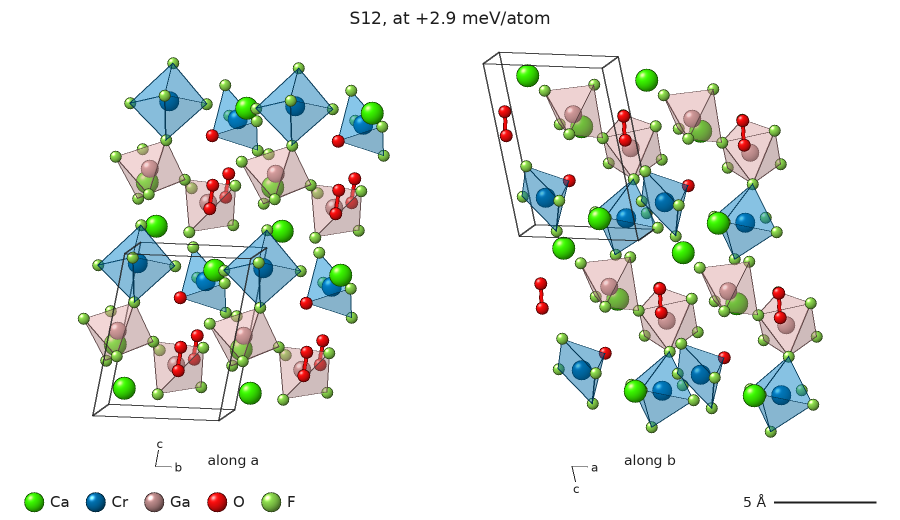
S12, at +2.9 meV/atom, seen along a (left) and along b (right), with its conventional cell outlined. Polyhedra are drawn round Cr and Ga, and the bonds of Ca are left out.

S13, with 56 atoms in the cell that was calculated:
P1; a 7.537, b 9.093, c 11.608, α 110.5, β 93.2, γ 90.8
Ca 0.724 0.294 0.709
Ca 0.952 0.712 0.832
Ca 0.019 0.421 0.321
Ca 0.225 0.794 0.209
Ca 0.452 0.210 0.331
Ca 0.518 0.926 0.822
Cr 0.650 0.625 0.558
Cr 0.182 0.791 0.588
Cr 0.052 0.470 0.996
Cr 0.682 0.293 0.088
Ga 0.967 0.128 0.434
Ga 0.552 0.969 0.495
Ga 0.150 0.122 0.057
Ga 0.468 0.631 0.935
O 0.794 0.762 0.209
O 0.285 0.380 0.684
O 0.004 0.857 0.562
O 0.294 0.263 0.710
O 0.785 0.880 0.184
O 0.504 0.361 0.065
F 0.764 0.792 0.700
F 0.817 0.226 0.363
F 0.963 0.220 0.598
F 0.956 0.446 0.834
F 0.937 0.217 0.133
F 0.120 0.541 0.169
F 0.104 0.655 0.658
F 0.200 0.636 0.436
F 0.011 0.958 0.949
F 0.157 0.250 0.411
F 0.080 0.950 0.363
F 0.779 0.991 0.446
F 0.706 0.508 0.662
F 0.535 0.187 0.525
F 0.321 0.924 0.530
F 0.857 0.561 0.478
F 0.237 0.936 0.739
F 0.605 0.760 0.463
F 0.260 0.289 0.199
F 0.316 0.731 0.866
F 0.465 0.722 0.098
F 0.454 0.947 0.337
F 0.435 0.716 0.636
F 0.614 0.040 0.667
F 0.605 0.155 0.155
F 0.698 0.141 0.935
F 0.515 0.458 0.443
F 0.657 0.753 0.910
F 0.581 0.454 0.863
F 0.280 0.495 0.946
F 0.208 0.008 0.162
F 0.032 0.689 0.026
F 0.819 0.430 0.033
F 0.354 0.068 0.976
F 0.739 0.435 0.241
F 0.103 0.258 0.963
Ca has 6 or 8 F at 2.20–2.52 Å; Cr has 5 or 6 O/F at 1.54–1.95 Å, not counting any longer bonds; Ga has 5 or 6 F at 1.79–1.94 Å; O–O contacts of 1.21 Å.
Volume 13.28 Å³/atom. Energy +3.0 meV/atom.
By those neighbours, the Ca polyhedra share corners and edges with one another and form sheets; the Cr polyhedra share corners with one another and form isolated groups; the Ga polyhedra share corners with one another and form isolated groups. All the bonds between cations and anions together form isolated groups and a three-dimensional network.

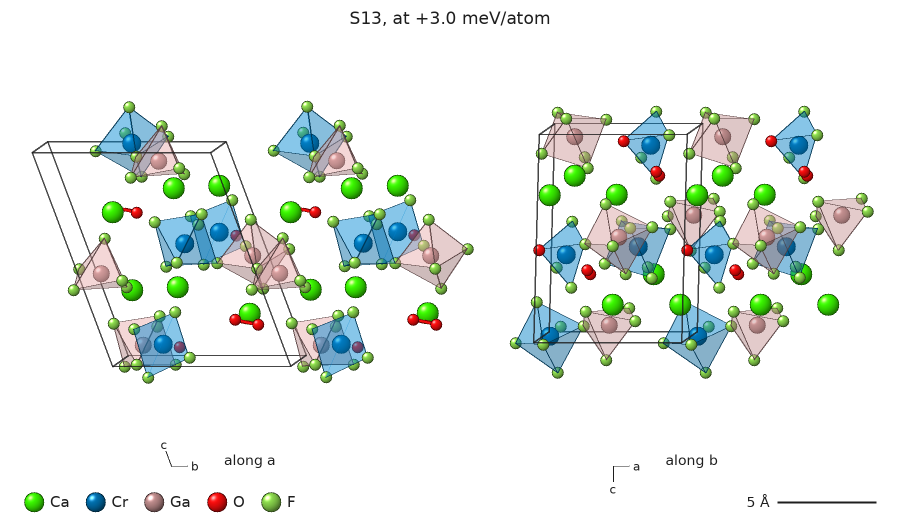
S13, at +3.0 meV/atom, seen along a (left) and along b (right), with its conventional cell outlined. Polyhedra are drawn round Cr and Ga, and the bonds of Ca are left out.

S14, with 56 atoms in the cell that was calculated:
P1; a 7.534, b 9.093, c 11.611, α 110.6, β 93.2, γ 90.8
Ca 0.725 0.294 0.709
Ca 0.953 0.713 0.834
Ca 0.019 0.424 0.321
Ca 0.224 0.795 0.208
Ca 0.451 0.210 0.330
Ca 0.518 0.924 0.822
Cr 0.648 0.624 0.558
Cr 0.552 0.970 0.496
Cr 0.181 0.793 0.589
Cr 0.684 0.292 0.087
Ga 0.968 0.131 0.435
Ga 0.151 0.124 0.058
Ga 0.467 0.630 0.935
Ga 0.053 0.470 0.996
O 0.794 0.763 0.210
O 0.285 0.381 0.684
O 0.002 0.859 0.564
O 0.294 0.263 0.709
O 0.785 0.881 0.184
O 0.505 0.360 0.063
F 0.763 0.790 0.700
F 0.817 0.227 0.363
F 0.964 0.223 0.598
F 0.954 0.449 0.837
F 0.938 0.217 0.133
F 0.115 0.542 0.168
F 0.104 0.656 0.658
F 0.198 0.640 0.436
F 0.013 0.960 0.950
F 0.157 0.252 0.410
F 0.081 0.953 0.364
F 0.780 0.995 0.447
F 0.703 0.506 0.661
F 0.531 0.188 0.526
F 0.318 0.929 0.533
F 0.855 0.561 0.478
F 0.236 0.936 0.741
F 0.602 0.757 0.461
F 0.261 0.291 0.199
F 0.316 0.730 0.866
F 0.464 0.720 0.098
F 0.456 0.945 0.334
F 0.434 0.717 0.635
F 0.619 0.040 0.669
F 0.606 0.155 0.155
F 0.700 0.139 0.935
F 0.513 0.457 0.443
F 0.656 0.751 0.911
F 0.581 0.452 0.863
F 0.279 0.493 0.945
F 0.212 0.011 0.163
F 0.035 0.688 0.026
F 0.821 0.427 0.030
F 0.355 0.069 0.976
F 0.740 0.436 0.239
F 0.106 0.262 0.964
Ca has 6 or 8 F at 2.20–2.53 Å; Cr has 5 or 6 O/F at 1.54–1.96 Å, not counting any longer bonds; Ga has 5 or 6 F at 1.79–1.95 Å; O–O contacts of 1.21 Å.
Volume 13.27 Å³/atom. Energy +3.0 meV/atom.
By those neighbours, the Ca polyhedra share corners and edges with one another and form sheets; the Cr polyhedra share corners with one another and form isolated groups; the Ga polyhedra share corners with one another and form isolated groups. All the bonds between cations and anions together form isolated groups and a three-dimensional network.

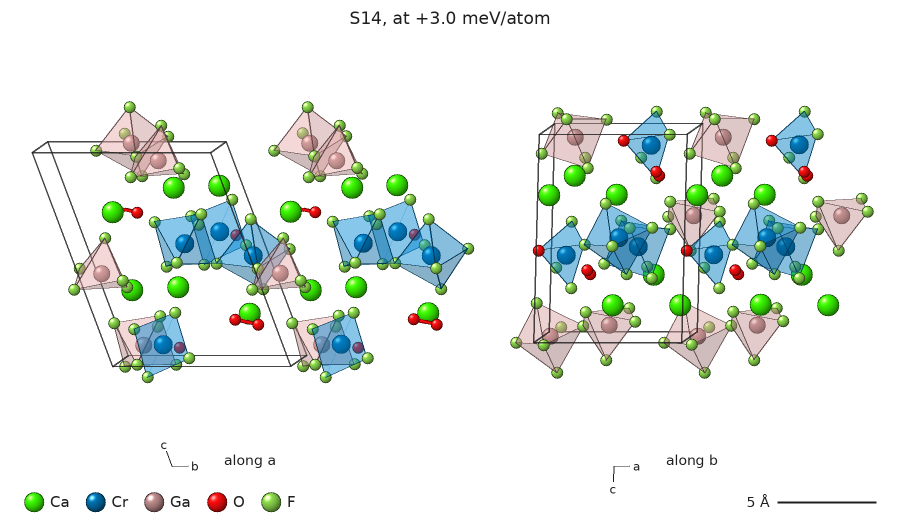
S14, at +3.0 meV/atom, seen along a (left) and along b (right), with its conventional cell outlined. Polyhedra are drawn round Cr and Ga, and the bonds of Ca are left out.

S15, with 28 atoms in the cell that was calculated:
P1; a 6.865, b 7.260, c 9.104, α 69.6, β 69.0, γ 64.1
Ca 0.567 0.017 0.414
Ca 0.216 0.124 0.120
Ca 0.660 0.699 0.896
Cr 0.952 0.056 0.526
Cr 0.231 0.594 0.795
Ga 0.793 0.094 0.936
Ga 0.597 0.534 0.303
O 0.993 0.582 0.450
O 0.028 0.600 0.307
O 0.435 0.438 0.704
F 0.541 0.063 0.910
F 0.823 0.450 0.136
F 0.437 0.368 0.374
F 0.209 0.123 0.389
F 0.930 0.804 0.916
F 0.711 0.951 0.628
F 0.241 0.451 0.001
F 0.366 0.765 0.794
F 0.040 0.062 0.991
F 0.434 0.747 0.157
F 0.554 0.719 0.410
F 0.771 0.334 0.452
F 0.629 0.047 0.153
F 0.944 0.005 0.338
F 0.149 0.785 0.604
F 0.670 0.379 0.910
F 0.024 0.495 0.807
F 0.933 0.141 0.706
Ca has 6 or 8 F at 2.20–2.56 Å; Cr has 5 or 6 O/F at 1.54–1.92 Å, not counting any longer bonds; Ga has 5 or 6 F at 1.79–1.95 Å; O–O contacts of 1.21 Å.
Volume 13.25 Å³/atom. Energy +3.1 meV/atom.
By those neighbours, the Ca polyhedra share corners and edges with one another and form sheets; the Cr polyhedra share corners with one another and form isolated groups; no two Ga share an anion. All the bonds between cations and anions together form isolated groups and a three-dimensional network.

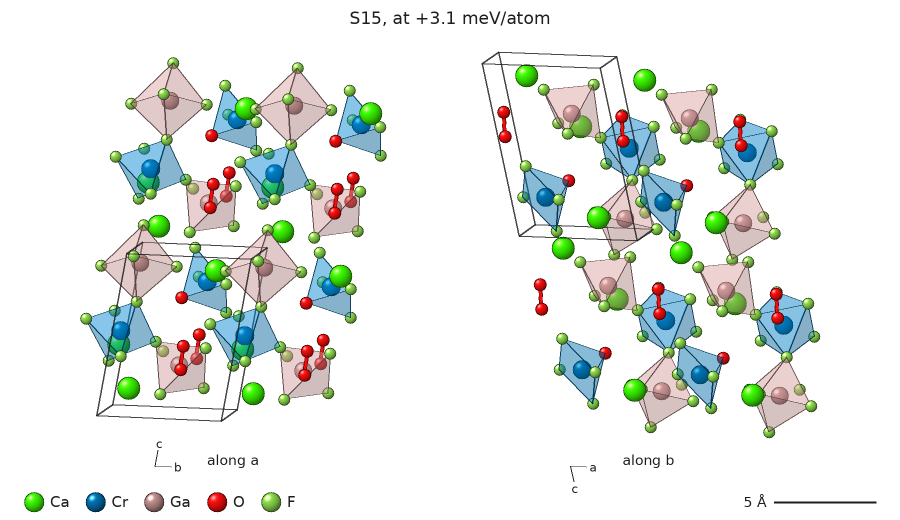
S15, at +3.1 meV/atom, seen along a (left) and along b (right), with its conventional cell outlined. Polyhedra are drawn round Cr and Ga, and the bonds of Ca are left out.

S16, with 28 atoms in the cell that was calculated:
P1; a 6.932, b 7.307, c 8.659, α 90.4, β 106.0, γ 113.9
Ca 0.499 0.320 0.758
Ca 0.426 0.004 0.101
Ca 0.014 0.064 0.373
Cr 0.804 0.762 0.016
Cr 0.659 0.316 0.455
Ga 0.978 0.119 0.753
Ga 0.993 0.453 0.073
O 0.305 0.792 0.684
O 0.371 0.735 0.586
O 0.892 0.475 0.461
F 0.491 0.312 0.255
F 0.093 0.960 0.138
F 0.237 0.081 0.861
F 0.671 0.092 0.364
F 0.788 0.936 0.852
F 0.757 0.230 0.664
F 0.148 0.292 0.634
F 0.693 0.247 0.993
F 0.590 0.490 0.555
F 0.071 0.320 0.931
F 0.518 0.576 0.909
F 0.708 0.895 0.143
F 0.889 0.596 0.896
F 0.894 0.926 0.583
F 0.256 0.676 0.123
F 0.861 0.596 0.173
F 0.050 0.332 0.250
F 0.370 0.124 0.493
Ca has 7 or 8 F at 2.20–2.56 Å; Cr has 5 or 6 O/F at 1.54–1.96 Å (uncounted ones from 2.04); Ga has 6 F at 1.81–2.00 Å; O–O contacts of 1.21 Å.
Volume 13.63 Å³/atom. Energy +3.1 meV/atom.
By those neighbours, the Ca polyhedra share corners and edges with one another and form sheets; no two Cr share an anion; the Ga polyhedra share corners with one another and form isolated groups. All the bonds between cations and anions together form isolated groups and a three-dimensional network.

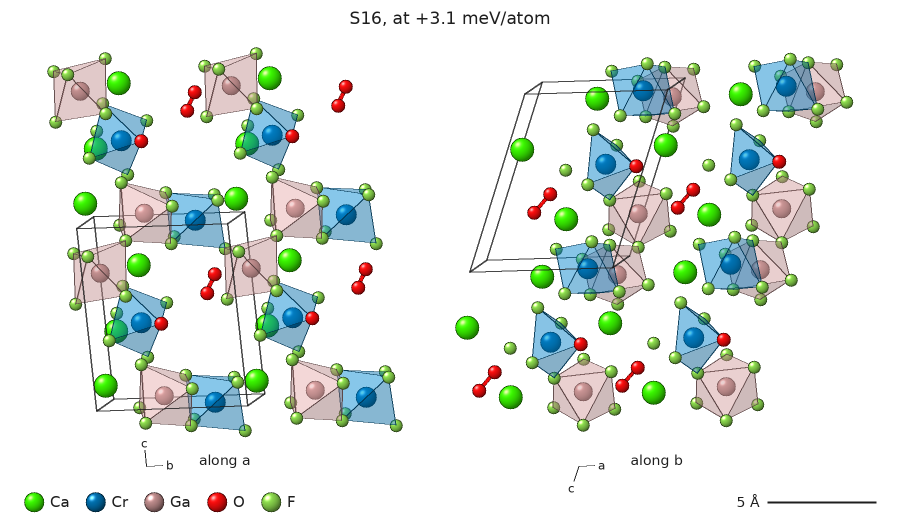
S16, at +3.1 meV/atom, seen along a (left) and along b (right), with its conventional cell outlined. Polyhedra are drawn round Cr and Ga, and the bonds of Ca are left out.

S28, with 56 atoms in the cell that was calculated:
P1; a 7.256, b 7.619, c 14.153, α 103.3, β 91.7, γ 105.2
Ca 0.310 0.502 0.741
Ca 0.039 0.394 0.975
Ca 0.838 0.173 0.713
Ca 0.811 0.002 0.241
Ca 0.540 0.893 0.475
Ca 0.338 0.673 0.212
Cr 0.528 0.253 0.929
Cr 0.797 0.672 0.838
Cr 0.029 0.753 0.429
Cr 0.298 0.172 0.338
Ga 0.459 0.816 0.998
Ga 0.289 0.985 0.681
Ga 0.959 0.315 0.498
Ga 0.789 0.485 0.181
O 0.490 0.583 0.548
O 0.595 0.484 0.547
O 0.960 0.845 0.832
O 0.095 0.985 0.046
O 0.989 0.084 0.048
O 0.460 0.345 0.332
F 0.920 0.603 0.929
F 0.322 0.709 0.883
F 0.480 0.059 0.001
F 0.363 0.080 0.821
F 0.541 0.966 0.649
F 0.225 0.894 0.536
F 0.081 0.346 0.617
F 0.744 0.185 0.871
F 0.096 0.335 0.819
F 0.562 0.451 0.863
F 0.614 0.689 0.754
F 0.838 0.487 0.744
F 0.236 0.743 0.692
F 0.381 0.230 0.673
F 0.038 0.994 0.686
F 0.827 0.831 0.487
F 0.822 0.209 0.383
F 0.688 0.805 0.943
F 0.421 0.103 0.429
F 0.864 0.580 0.321
F 0.980 0.559 0.501
F 0.041 0.466 0.149
F 0.881 0.730 0.173
F 0.724 0.395 0.036
F 0.581 0.845 0.117
F 0.244 0.684 0.371
F 0.596 0.835 0.319
F 0.063 0.951 0.363
F 0.114 0.189 0.254
F 0.339 0.987 0.244
F 0.736 0.243 0.192
F 0.538 0.494 0.186
F 0.755 0.182 0.552
F 0.327 0.331 0.987
F 0.255 0.683 0.052
F 0.189 0.305 0.443
Ca has 7 or 8 O/F at 2.21–2.73 Å; Cr has 5 or 6 O/F at 1.54–1.95 Å, not counting any longer bonds; Ga has 5 or 6 F at 1.78–2.02 Å; O–O contacts of 1.20 Å.
Volume 13.06 Å³/atom. Energy +3.8 meV/atom.
By those neighbours, the Ca polyhedra share corners and edges with one another and form chains; no two Cr share an anion; no two Ga share an anion. All the bonds between cations and anions together form isolated groups and a three-dimensional network.

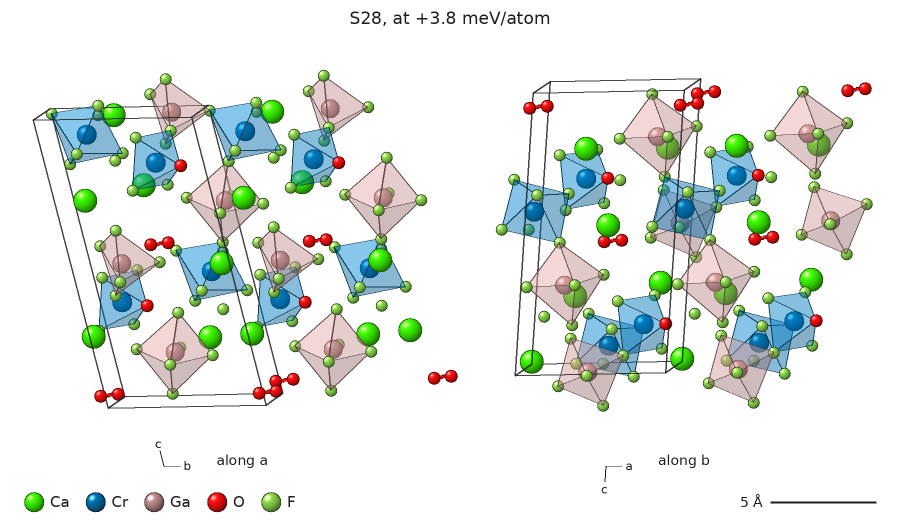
S28, at +3.8 meV/atom, seen along a (left) and along b (right), with its conventional cell outlined. Polyhedra are drawn round Cr and Ga, and the bonds of Ca are left out.

S31, with 28 atoms in the cell that was calculated:
P1; a 6.763, b 7.366, c 8.982, α 94.5, β 105.2, γ 113.2
Ca 0.512 0.313 0.742
Ca 0.419 0.934 0.007
Ca 0.960 0.131 0.371
Cr 0.003 0.443 0.046
Cr 0.585 0.331 0.384
Ga 0.960 0.092 0.727
Ga 0.840 0.766 0.999
O 0.294 0.719 0.677
O 0.288 0.782 0.557
O 0.518 0.435 0.252
F 0.289 0.652 0.095
F 0.134 0.952 0.073
F 0.581 0.105 0.274
F 0.794 0.897 0.825
F 0.724 0.172 0.660
F 0.883 0.414 0.439
F 0.230 0.045 0.802
F 0.152 0.284 0.635
F 0.623 0.494 0.559
F 0.083 0.285 0.916
F 0.545 0.581 0.906
F 0.689 0.235 0.973
F 0.909 0.574 0.877
F 0.861 0.923 0.535
F 0.755 0.914 0.127
F 0.902 0.611 0.151
F 0.081 0.335 0.217
F 0.329 0.160 0.423
Ca has 6 or 7 F at 2.18–2.50 Å; Cr has 5 or 6 O/F at 1.53–1.96 Å, not counting any longer bonds; Ga has 6 F at 1.82–1.99 Å; O–O contacts of 1.21 Å.
Volume 13.88 Å³/atom. Energy +3.8 meV/atom.
By those neighbours, the Ca polyhedra share corners and edges with one another and form chains; no two Cr share an anion; the Ga polyhedra share corners with one another and form isolated groups. All the bonds between cations and anions together form isolated groups and a three-dimensional network.

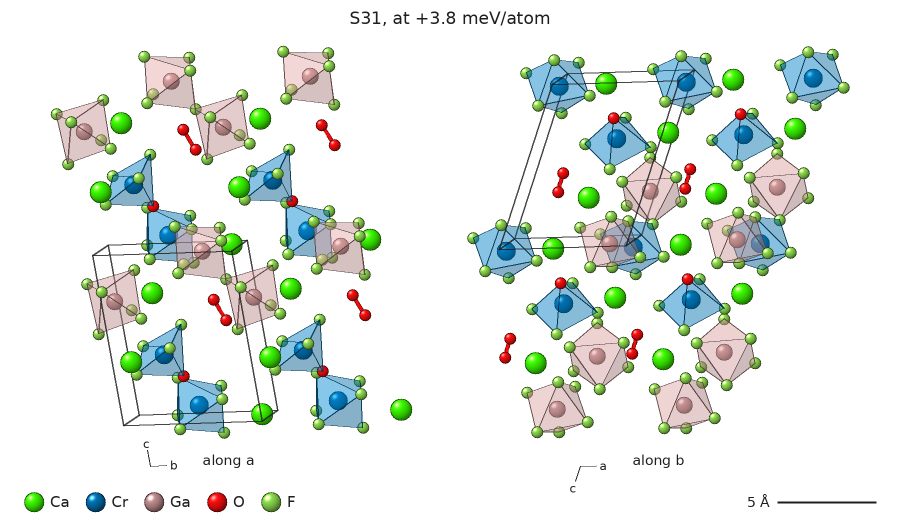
S31, at +3.8 meV/atom, seen along a (left) and along b (right), with its conventional cell outlined. Polyhedra are drawn round Cr and Ga, and the bonds of Ca are left out.

S204, with 28 atoms in the cell that was calculated:
P1; a 6.096, b 7.030, c 9.697, α 99.6, β 97.2, γ 100.4
Ca 0.764 0.347 0.084
Ca 0.005 0.949 0.220
Ca 0.534 0.608 0.670
Cr 0.301 0.516 0.260
Cr 0.137 0.251 0.853
Ga 0.475 0.782 0.054
Ga 0.590 0.076 0.489
O 0.939 0.681 0.514
O 0.054 0.077 0.726
O 0.980 0.668 0.637
F 0.638 0.320 0.590
F 0.910 0.386 0.862
F 0.723 0.661 0.058
F 0.482 0.788 0.867
F 0.285 0.515 0.053
F 0.593 0.913 0.612
F 0.224 0.878 0.064
F 0.341 0.556 0.457
F 0.047 0.638 0.248
F 0.014 0.144 0.989
F 0.834 0.058 0.412
F 0.418 0.221 0.921
F 0.501 0.761 0.259
F 0.675 0.025 0.121
F 0.313 0.039 0.398
F 0.076 0.287 0.243
F 0.541 0.384 0.251
F 0.270 0.428 0.755
Ca has 5 to 8 F at 2.18–2.58 Å; Cr has 5 or 6 O/F at 1.54–2.00 Å, not counting any longer bonds; Ga has 4 or 6 F at 1.76–2.02 Å; O–O contacts of 1.21 Å.
Volume 14.20 Å³/atom. Energy +18.4 meV/atom.
By those neighbours, the Ca polyhedra share edges with one another and form isolated groups and chains; no two Cr share an anion; no two Ga share an anion. All the bonds between cations and anions together form isolated groups and a three-dimensional network.

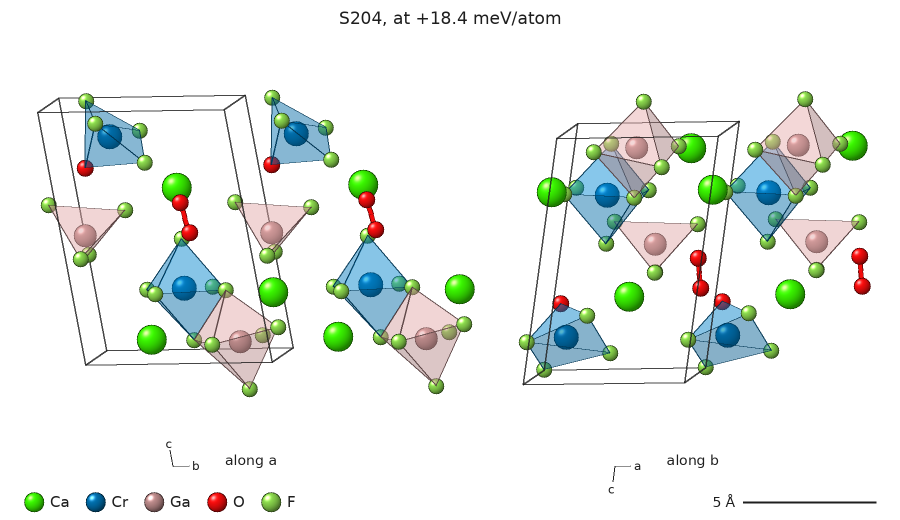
S204, at +18.4 meV/atom, seen along a (left) and along b (right), with its conventional cell outlined. Polyhedra are drawn round Cr and Ga, and the bonds of Ca are left out.

The lowest state's formation energy from the elements is -2.964 eV per atom. It lies at +66.1 meV/atom against the lowest mixture of the competing phases that were tried. At 0 K in this potential, Ca3Cr2Ga2O3F18 is unstable against decomposition into CrF3, CaF2, CaGaF5 and O2. In this potential, at 100 K Ca3Cr2Ga2O3F18 is unstable, and would split into CaF2, CaGaF5, CrF3 and O2 gas; at 200, 300, 450, 600, 750 and 900 K it is unstable, and would split into CaCrF5, CaGaF5, CrF3 and O2 gas.
